# The search for the structures of Ra2HoIn2I13

The nominal charges in Ra2HoIn2I13 are Ra +2, Ho +3, In +3 and I -1. A search relaxed 11787 starts, in cells of up to 54 atoms, and found 948 distinct states, numbered from the lowest. These energies come from the open learned potential PET-MAD (pet-mad-s v1.6.0), an open potential that learned r²SCAN, not from DFT, and are for static structures at zero pressure. They are in meV per atom above the lowest state. A structure is given by its space group, its conventional cell in Å and degrees, and one atom of each site, with its Wyckoff position and fractional coordinates. Wave vectors and meshes refer to the primitive cell that was calculated, which isn't always the one printed. An atom's neighbours are those within 1.2 times the distance of its nearest, with each distance scaled by the two atoms' covalent radii, and any within the sum of those radii.

## The course of the search

Of the states, 18 lie within 5 meV/atom of the lowest, 100 within 10, 385 within 25, 763 within 50 and 910 within 100. After the first search, 3 more lineages each began from starts of their own, and then all were merged. Before the merger the first search ended at 0.0 meV/atom, and the others at +10.1, +7.5 and +12.6. No start reached the lowest state directly: it came from changing or reordering another, so a lower state may well exist. Within 50 meV/atom of it, starts reached 758 states, 471 of them only once and 59 twice. By the Chao1 estimate about 1845 more in that range were missed.

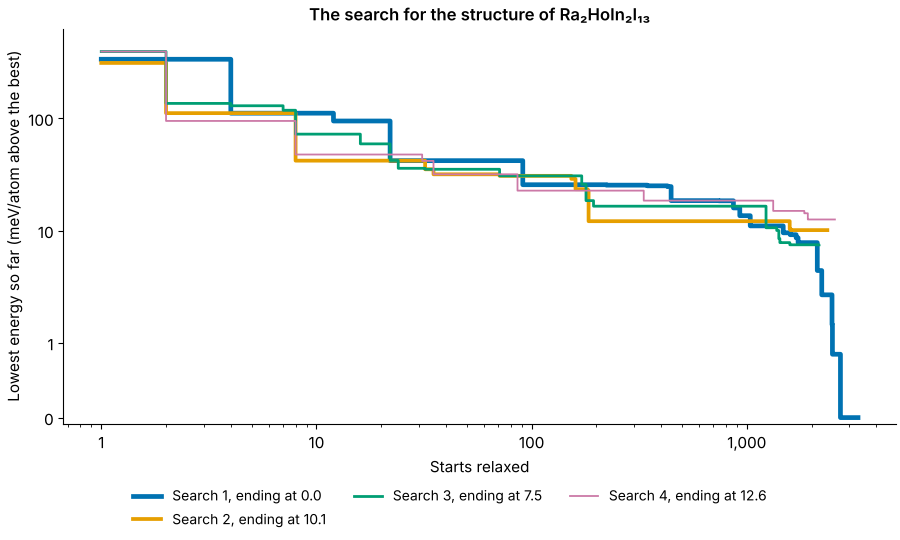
The lowest energy against the number of starts in 4 independent searches, which ended at 0.0, 10.1, 7.5 and 12.6 meV/atom above the lowest state. They were then merged, and 1,320 more starts, not shown, found nothing lower. The energy axis is linear up to 1 meV/atom and logarithmic above.

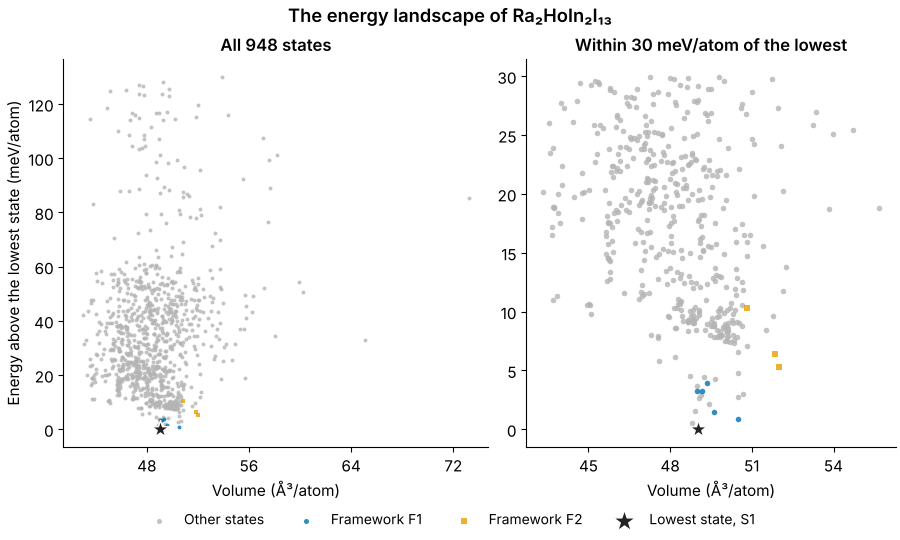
The energy and volume of the 948 states that the search relaxed fully, of which 460 lie within 30 meV/atom of the lowest. The lowest, S1, has space group P1 and 49.03 Å³/atom. Only the lower starts were followed to the end, so high states are under-counted. A framework's colour marks any state that loosely matches its geometry, in a cell of any size.

## The low-lying structures

S1, with 36 atoms in the cell that was calculated:
P1; a 11.633, b 11.658, c 16.181, α 110.3, β 91.9, γ 118.1
Ra 0.227 0.189 0.938
Ra 0.666 0.654 0.992
Ra 0.296 0.787 0.492
Ra 0.709 0.173 0.439
Ho 0.509 0.244 0.761
Ho 0.477 0.714 0.261
In 0.782 0.045 0.843
In 0.122 0.967 0.148
In 0.756 0.521 0.343
In 0.141 0.487 0.648
I 0.383 0.604 0.604
I 0.741 0.531 0.787
I 0.279 0.953 0.741
I 0.586 0.301 0.959
I 0.430 0.158 0.557
I 0.966 0.309 0.971
I 0.961 0.680 0.104
I 0.620 0.466 0.471
I 0.188 0.144 0.322
I 0.335 0.374 0.798
I 0.683 0.102 0.708
I 0.786 0.293 0.256
I 0.961 0.018 0.050
I 0.323 0.014 0.055
I 0.747 0.923 0.240
I 0.214 0.507 0.286
I 0.617 0.835 0.459
I 0.357 0.587 0.056
I 0.982 0.783 0.397
I 0.002 0.194 0.555
I 0.574 0.873 0.897
I 0.138 0.593 0.823
I 0.384 0.925 0.298
I 0.565 0.486 0.207
I 0.924 0.929 0.756
I 0.990 0.551 0.551
Ra has 8 I at 3.46–3.97 Å; Ho has 6 I at 3.02–3.14 Å; In has 4 I at 2.67–2.85 Å.
Volume 49.03 Å³/atom. Energy 0.0 meV/atom.
By those neighbours, the Ra polyhedra share corners and faces with one another and form sheets; no two Ho share an anion; no two In share an anion. All the bonds between cations and anions together form a three-dimensional network.

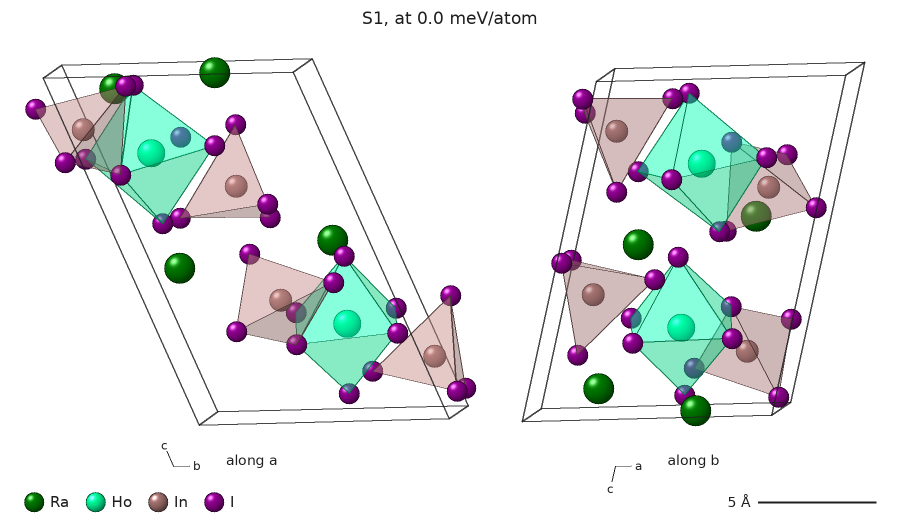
S1, at 0.0 meV/atom, seen along a (left) and along b (right), with its conventional cell outlined. Polyhedra are drawn round Ho and In, and the bonds of Ra are left out.

S2, with 36 atoms in the cell that was calculated:
P1; a 11.298, b 11.311, c 16.181, α 74.3, β 74.4, γ 63.7
Ra 0.223 0.789 0.925
Ra 0.684 0.323 0.973
Ra 0.285 0.726 0.472
Ra 0.748 0.263 0.425
Ho 0.465 0.486 0.756
Ho 0.447 0.504 0.255
In 0.168 0.243 0.857
In 0.845 0.894 0.161
In 0.204 0.208 0.356
In 0.857 0.885 0.662
I 0.977 0.676 0.570
I 0.660 0.207 0.798
I 0.268 0.772 0.701
I 0.327 0.437 0.947
I 0.606 0.510 0.565
I 0.375 0.026 0.923
I 0.634 0.013 0.071
I 0.987 0.415 0.421
I 0.768 0.912 0.332
I 0.608 0.618 0.809
I 0.274 0.386 0.709
I 0.103 0.069 0.300
I 0.014 0.025 0.073
I 0.996 0.651 0.108
I 0.732 0.304 0.202
I 0.168 0.700 0.298
I 0.398 0.367 0.446
I 0.473 0.643 0.064
I 0.371 0.012 0.466
I 0.612 0.034 0.609
I 0.972 0.410 0.965
I 0.878 0.806 0.833
I 0.580 0.647 0.309
I 0.347 0.313 0.208
I 0.032 0.139 0.799
I 0.985 0.056 0.574
Ra has 8 or 9 I at 3.53–4.20 Å; Ho has 6 I at 2.96–3.17 Å; In has 4 I at 2.71–2.80 Å.
Volume 48.82 Å³/atom. Energy +0.6 meV/atom.
By those neighbours, the Ra polyhedra share corners, edges and faces with one another and form sheets; no two Ho share an anion; no two In share an anion. All the bonds between cations and anions together form a three-dimensional network.

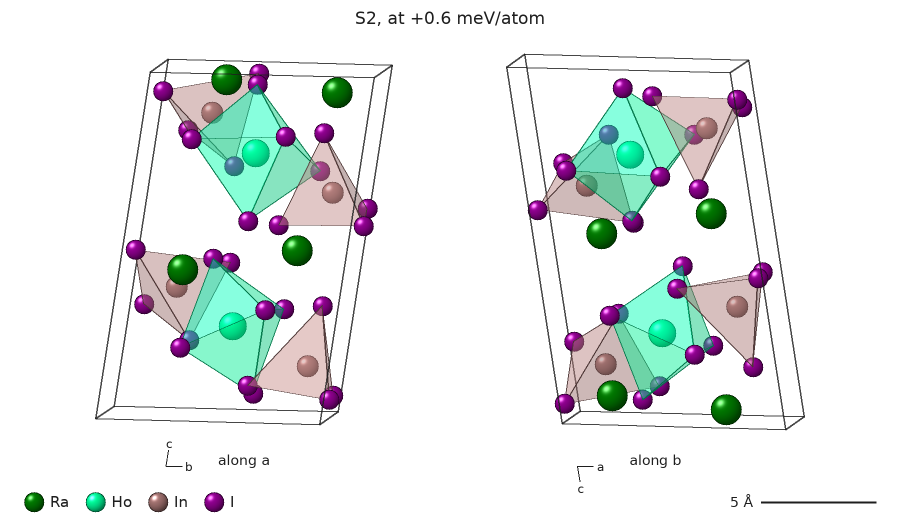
S2, at +0.6 meV/atom, seen along a (left) and along b (right), with its conventional cell outlined. Polyhedra are drawn round Ho and In, and the bonds of Ra are left out.

S3, with 36 atoms in the cell that was calculated:
P1; a 11.587, b 12.017, c 14.434, α 99.6, β 104.4, γ 105.4
Ra 0.350 0.338 0.644
Ra 0.053 0.038 0.790
Ra 0.821 0.800 0.044
Ra 0.643 0.608 0.318
Ho 0.018 0.038 0.476
Ho 0.462 0.523 0.001
In 0.709 0.277 0.439
In 0.939 0.218 0.067
In 0.164 0.745 0.941
In 0.499 0.736 0.586
I 0.269 0.618 0.602
I 0.855 0.854 0.555
I 0.197 0.202 0.399
I 0.026 0.247 0.637
I 0.946 0.818 0.301
I 0.629 0.228 0.596
I 0.927 0.269 0.887
I 0.889 0.494 0.477
I 0.014 0.396 0.228
I 0.245 0.009 0.622
I 0.781 0.088 0.356
I 0.930 0.726 0.817
I 0.588 0.544 0.553
I 0.709 0.058 0.045
I 0.335 0.461 0.150
I 0.578 0.591 0.840
I 0.548 0.778 0.128
I 0.367 0.262 0.882
I 0.129 0.734 0.119
I 0.466 0.800 0.409
I 0.324 0.945 0.923
I 0.651 0.914 0.749
I 0.716 0.501 0.100
I 0.216 0.543 0.861
I 0.519 0.277 0.283
I 0.089 0.067 0.066
Ra has 8 or 9 I at 3.42–3.97 Å; Ho has 6 I at 2.97–3.15 Å; In has 4 I at 2.66–2.82 Å.
Volume 50.48 Å³/atom. Energy +0.8 meV/atom.
By those neighbours, the Ra polyhedra share corners, edges and faces with one another and form sheets; no two Ho share an anion; no two In share an anion. All the bonds between cations and anions together form a three-dimensional network.

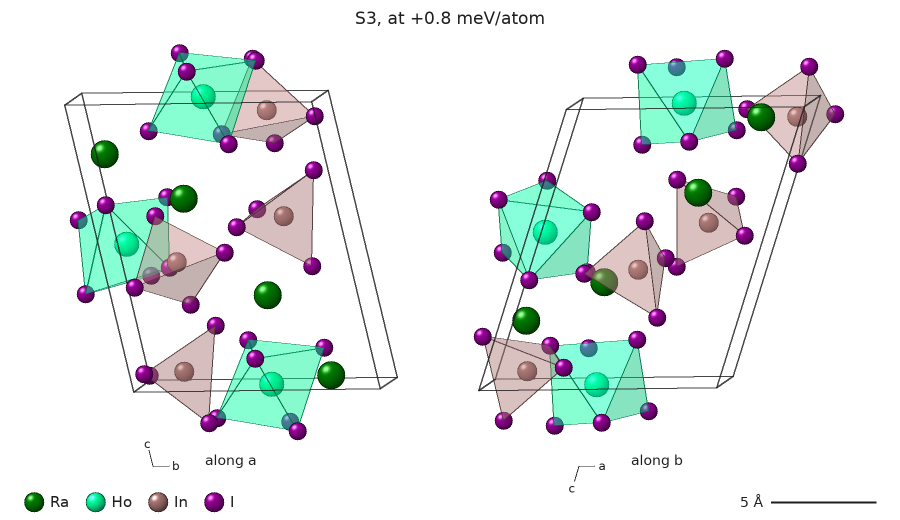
S3, at +0.8 meV/atom, seen along a (left) and along b (right), with its conventional cell outlined. Polyhedra are drawn round Ho and In, and the bonds of Ra are left out.

S4, with 36 atoms in the cell that was calculated:
P1; a 11.591, b 11.733, c 14.522, α 101.5, β 104.2, γ 104.0
Ra 0.351 0.335 0.638
Ra 0.063 0.048 0.794
Ra 0.822 0.804 0.066
Ra 0.631 0.601 0.317
Ho 0.016 0.027 0.480
Ho 0.461 0.523 0.998
In 0.705 0.271 0.433
In 0.933 0.225 0.069
In 0.158 0.749 0.945
In 0.475 0.737 0.579
I 0.251 0.603 0.591
I 0.838 0.867 0.562
I 0.197 0.173 0.397
I 0.030 0.253 0.638
I 0.944 0.788 0.314
I 0.627 0.213 0.587
I 0.926 0.280 0.893
I 0.879 0.494 0.478
I 0.019 0.404 0.237
I 0.235 0.987 0.620
I 0.794 0.086 0.346
I 0.927 0.735 0.822
I 0.580 0.546 0.553
I 0.702 0.065 0.042
I 0.330 0.448 0.139
I 0.581 0.606 0.846
I 0.544 0.781 0.137
I 0.381 0.259 0.870
I 0.127 0.731 0.121
I 0.442 0.791 0.401
I 0.324 0.949 0.932
I 0.611 0.925 0.741
I 0.710 0.491 0.097
I 0.217 0.545 0.860
I 0.514 0.265 0.277
I 0.081 0.067 0.067
Ra has 8 or 9 I at 3.43–4.02 Å; Ho has 6 I at 2.97–3.15 Å; In has 4 I at 2.67–2.83 Å.
Volume 49.60 Å³/atom. Energy +1.5 meV/atom.
By those neighbours, the Ra polyhedra share corners, edges and faces with one another and form sheets; no two Ho share an anion; no two In share an anion. All the bonds between cations and anions together form a three-dimensional network.

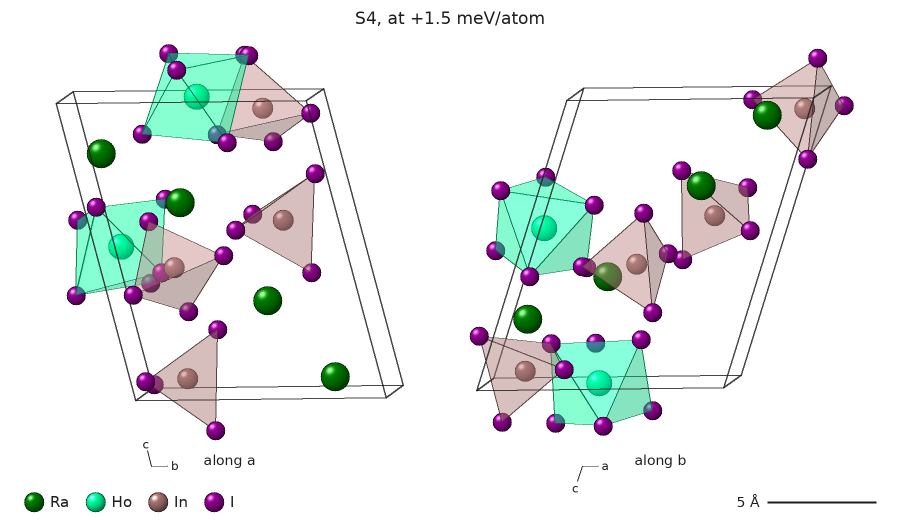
S4, at +1.5 meV/atom, seen along a (left) and along b (right), with its conventional cell outlined. Polyhedra are drawn round Ho and In, and the bonds of Ra are left out.

S5, with 36 atoms in the cell that was calculated:
P1; a 11.581, b 11.602, c 16.255, α 91.8, β 110.5, γ 117.8
Ra 0.714 0.758 0.941
Ra 0.328 0.342 0.995
Ra 0.192 0.708 0.498
Ra 0.720 0.268 0.439
Ho 0.254 0.519 0.764
Ho 0.785 0.552 0.265
In 0.062 0.800 0.845
In 0.030 0.186 0.154
In 0.584 0.824 0.345
In 0.506 0.163 0.655
I 0.218 0.004 0.609
I 0.047 0.258 0.791
I 0.461 0.789 0.742
I 0.372 0.661 0.961
I 0.122 0.397 0.561
I 0.002 0.664 0.972
I 0.141 0.427 0.106
I 0.847 0.011 0.472
I 0.145 0.186 0.328
I 0.470 0.429 0.805
I 0.026 0.609 0.710
I 0.465 0.966 0.257
I 0.090 0.033 0.055
I 0.736 0.047 0.064
I 0.491 0.322 0.241
I 0.073 0.786 0.293
I 0.834 0.626 0.461
I 0.703 0.478 0.062
I 0.411 0.618 0.401
I 0.553 0.367 0.565
I 0.326 0.026 0.902
I 0.683 0.221 0.828
I 0.915 0.377 0.304
I 0.639 0.724 0.211
I 0.834 0.833 0.758
I 0.556 0.003 0.553
Ra has 8 I at 3.45–3.96 Å; Ho has 6 I at 3.01–3.13 Å; In has 4 I at 2.67–2.84 Å.
Volume 48.90 Å³/atom. Energy +1.5 meV/atom.
By those neighbours, the Ra polyhedra share corners and faces with one another and form sheets; no two Ho share an anion; no two In share an anion. All the bonds between cations and anions together form a three-dimensional network.

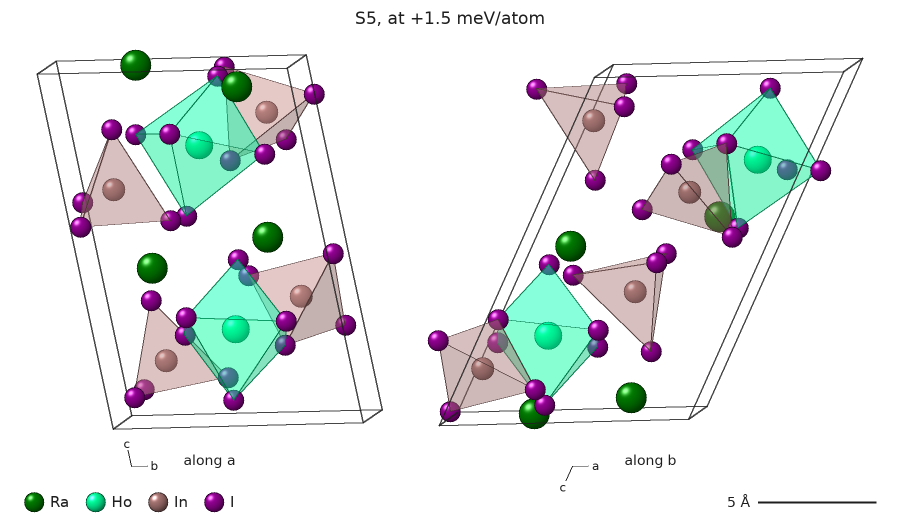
S5, at +1.5 meV/atom, seen along a (left) and along b (right), with its conventional cell outlined. Polyhedra are drawn round Ho and In, and the bonds of Ra are left out.

S6, with 54 atoms in the cell that was calculated:
P1; a 11.552, b 11.763, c 20.248, α 91.9, β 91.0, γ 103.8
Ra 0.882 0.880 0.585
Ra 0.196 0.179 0.455
Ra 0.555 0.530 0.287
Ra 0.838 0.809 0.125
Ra 0.202 0.181 0.911
Ra 0.530 0.503 0.801
Ho 0.150 0.181 0.669
Ho 0.808 0.858 0.340
Ho 0.459 0.474 0.013
In 0.892 0.481 0.710
In 0.785 0.061 0.950
In 0.557 0.148 0.362
In 0.467 0.756 0.625
In 0.204 0.768 0.046
In 0.129 0.423 0.283
I 0.614 0.979 0.629
I 0.308 0.375 0.595
I 0.987 0.993 0.748
I 0.951 0.188 0.569
I 0.361 0.188 0.764
I 0.997 0.606 0.606
I 0.007 0.362 0.398
I 0.686 0.314 0.690
I 0.646 0.995 0.842
I 0.224 0.992 0.588
I 0.068 0.370 0.757
I 0.528 0.329 0.446
I 0.640 0.626 0.636
I 0.280 0.638 0.312
I 0.947 0.043 0.255
I 0.669 0.687 0.437
I 0.599 0.829 0.241
I 0.025 0.873 0.431
I 0.653 0.248 0.250
I 0.680 0.027 0.071
I 0.347 0.983 0.358
I 0.333 0.704 0.514
I 0.879 0.652 0.270
I 0.721 0.047 0.427
I 0.162 0.906 0.150
I 0.291 0.280 0.279
I 0.932 0.283 0.948
I 0.624 0.685 0.952
I 0.295 0.260 0.070
I 0.276 0.497 0.907
I 0.656 0.500 0.121
I 0.320 0.895 0.947
I 0.356 0.710 0.744
I 0.989 0.617 0.016
I 0.003 0.391 0.170
I 0.558 0.307 0.926
I 0.350 0.636 0.106
I 0.855 0.618 0.816
I 0.961 0.932 0.961
Ra has 7 to 9 I at 3.41–4.25 Å (uncounted ones from 4.30); Ho has 6 I at 2.99–3.15 Å; In has 4 I at 2.67–2.83 Å.
Volume 49.43 Å³/atom. Energy +2.1 meV/atom.
By those neighbours, the Ra polyhedra share corners, edges and faces with one another and form sheets; no two Ho share an anion; no two In share an anion. All the bonds between cations and anions together form a three-dimensional network.

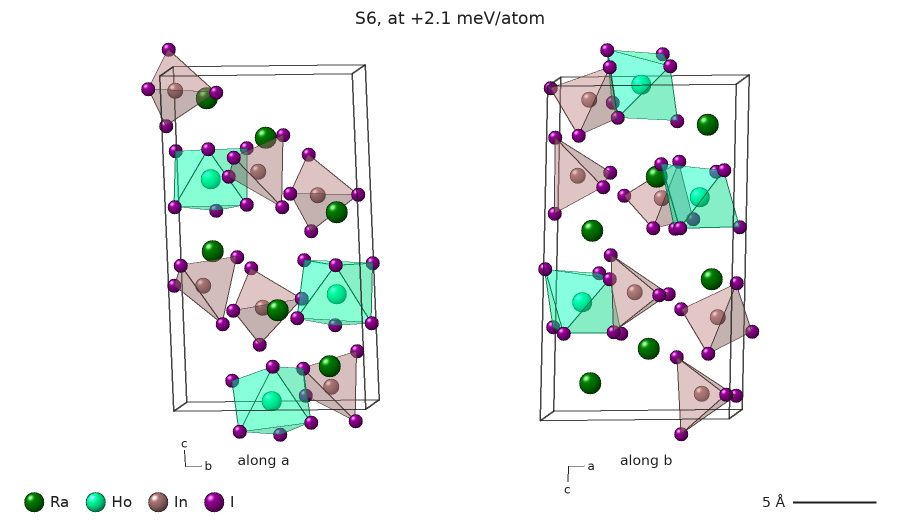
S6, at +2.1 meV/atom, seen along a (left) and along b (right), with its conventional cell outlined. Polyhedra are drawn round Ho and In, and the bonds of Ra are left out.

S7, with 18 atoms in the cell that was calculated:
P1; a 8.121, b 11.532, c 11.692, α 61.5, β 70.5, γ 69.5
Ra 0.900 0.725 0.269
Ra 0.888 0.278 0.722
Ho 0.442 0.537 0.520
In 0.105 0.820 0.787
In 0.982 0.166 0.149
I 0.736 0.026 0.347
I 0.403 0.311 0.794
I 0.463 0.767 0.246
I 0.659 0.638 0.609
I 0.223 0.433 0.433
I 0.218 0.606 0.007
I 0.798 0.402 0.978
I 0.294 0.017 0.638
I 0.251 0.179 0.222
I 0.783 0.372 0.411
I 0.089 0.727 0.610
I 0.756 0.945 0.863
I 0.117 0.007 0.002
Ra has 7 or 8 I at 3.49–3.93 Å; Ho has 6 I at 3.01–3.15 Å; In has 4 I at 2.67–2.81 Å.
Volume 49.06 Å³/atom. Energy +2.7 meV/atom.
By those neighbours, the Ra polyhedra share corners and faces with one another and form chains; no two Ho share an anion; no two In share an anion. All the bonds between cations and anions together form a three-dimensional network.

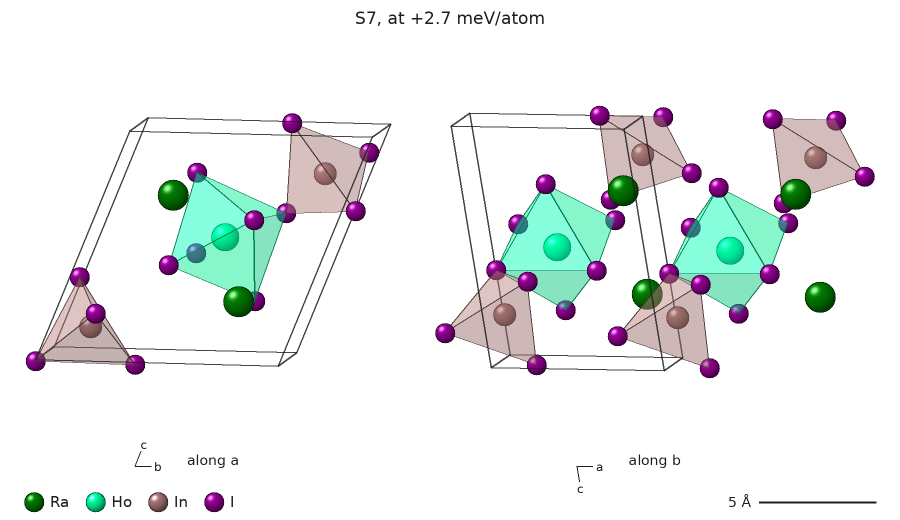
S7, at +2.7 meV/atom, seen along a (left) and along b (right), with its conventional cell outlined. Polyhedra are drawn round Ho and In, and the bonds of Ra are left out.

S8, with 36 atoms in the cell that was calculated:
P1; a 11.507, b 12.106, c 14.357, α 101.8, β 103.1, γ 104.0
Ra 0.856 0.814 0.150
Ra 0.667 0.684 0.430
Ra 0.421 0.443 0.670
Ra 0.174 0.154 0.847
Ho 0.012 0.964 0.472
Ho 0.523 0.447 0.981
In 0.311 0.733 0.527
In 0.604 0.330 0.454
In 0.870 0.236 0.014
In 0.218 0.878 0.034
I 0.417 0.989 0.195
I 0.913 0.890 0.640
I 0.118 0.033 0.312
I 0.953 0.702 0.360
I 0.110 0.223 0.603
I 0.721 0.064 0.070
I 0.283 0.877 0.861
I 0.350 0.735 0.348
I 0.515 0.142 0.516
I 0.753 0.962 0.364
I 0.264 0.944 0.601
I 0.545 0.764 0.655
I 0.400 0.416 0.400
I 0.742 0.515 0.626
I 0.419 0.258 0.069
I 0.657 0.640 0.897
I 0.493 0.244 0.802
I 0.552 0.644 0.165
I 0.154 0.542 0.555
I 0.731 0.365 0.322
I 0.846 0.182 0.814
I 0.085 0.671 0.058
I 0.274 0.473 0.871
I 0.792 0.441 0.076
I 0.118 0.332 0.105
I 0.015 0.969 0.986
Ra has 8 or 9 I at 3.46–4.16 Å (uncounted ones from 4.26); Ho has 6 I at 2.97–3.16 Å; In has 4 I at 2.67–2.88 Å.
Volume 50.48 Å³/atom. Energy +2.7 meV/atom.
By those neighbours, the Ra polyhedra share corners and faces with one another and form sheets; no two Ho share an anion; no two In share an anion. All the bonds between cations and anions together form a three-dimensional network.

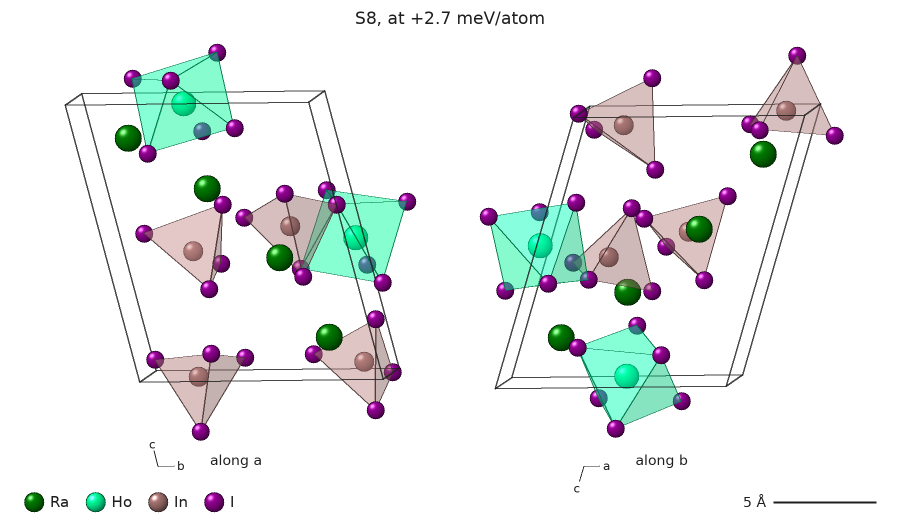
S8, at +2.7 meV/atom, seen along a (left) and along b (right), with its conventional cell outlined. Polyhedra are drawn round Ho and In, and the bonds of Ra are left out.

S9, with 36 atoms in the cell that was calculated:
P1; a 11.604, b 11.780, c 16.140, α 69.4, β 69.1, γ 61.7
Ra 0.276 0.753 0.950
Ra 0.721 0.301 0.954
Ra 0.292 0.721 0.475
Ra 0.732 0.295 0.442
Ho 0.471 0.494 0.756
Ho 0.461 0.513 0.254
In 0.179 0.231 0.862
In 0.836 0.873 0.153
In 0.177 0.243 0.348
In 0.841 0.866 0.648
I 0.983 0.652 0.568
I 0.695 0.223 0.762
I 0.239 0.766 0.738
I 0.364 0.411 0.960
I 0.590 0.574 0.553
I 0.388 0.016 0.924
I 0.604 0.039 0.092
I 0.993 0.371 0.482
I 0.823 0.803 0.332
I 0.628 0.610 0.791
I 0.290 0.396 0.716
I 0.036 0.207 0.262
I 0.000 0.016 0.069
I 0.974 0.676 0.057
I 0.684 0.241 0.244
I 0.237 0.786 0.262
I 0.374 0.397 0.457
I 0.562 0.604 0.049
I 0.392 0.018 0.394
I 0.613 0.030 0.582
I 0.980 0.390 0.975
I 0.819 0.810 0.827
I 0.634 0.609 0.291
I 0.262 0.438 0.217
I 0.056 0.154 0.788
I 0.002 0.011 0.554
Ra has 7 or 8 I at 3.47–3.96 Å; Ho has 6 I at 3.00–3.15 Å; In has 4 I at 2.67–2.82 Å.
Volume 49.12 Å³/atom. Energy +2.9 meV/atom.
By those neighbours, the Ra polyhedra share corners and faces with one another and form chains; no two Ho share an anion; no two In share an anion. All the bonds between cations and anions together form a three-dimensional network.

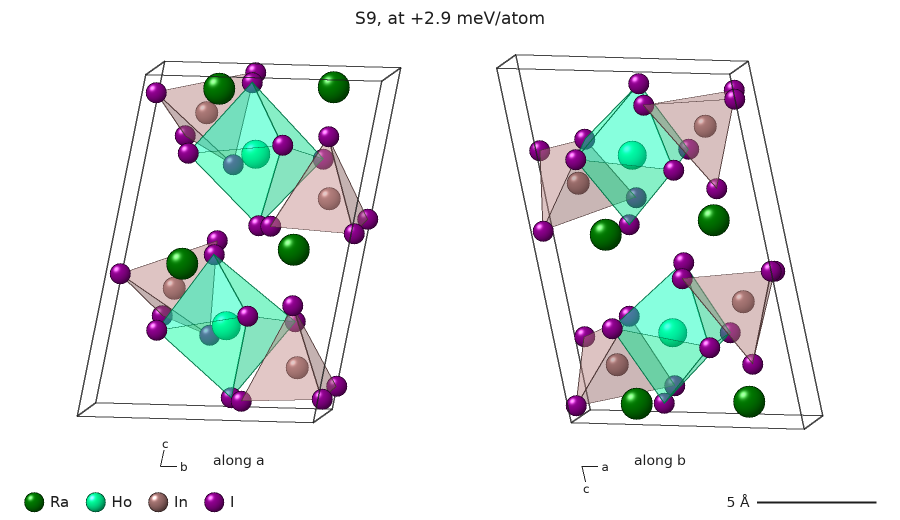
S9, at +2.9 meV/atom, seen along a (left) and along b (right), with its conventional cell outlined. Polyhedra are drawn round Ho and In, and the bonds of Ra are left out.

S10, with 36 atoms in the cell that was calculated:
P1; a 11.298, b 12.239, c 14.487, α 102.7, β 96.7, γ 107.8
Ra 0.345 0.367 0.652
Ra 0.163 0.986 0.763
Ra 0.859 0.816 0.058
Ra 0.630 0.626 0.330
Ho 0.991 0.072 0.503
Ho 0.498 0.515 0.016
In 0.688 0.312 0.476
In 0.946 0.151 0.009
In 0.228 0.750 0.966
In 0.428 0.785 0.577
I 0.209 0.681 0.638
I 0.883 0.851 0.576
I 0.111 0.298 0.447
I 0.042 0.215 0.715
I 0.934 0.869 0.314
I 0.686 0.366 0.669
I 0.824 0.955 0.852
I 0.858 0.489 0.422
I 0.948 0.356 0.976
I 0.256 0.054 0.546
I 0.722 0.091 0.430
I 0.000 0.708 0.843
I 0.556 0.623 0.582
I 0.831 0.104 0.160
I 0.354 0.438 0.165
I 0.621 0.614 0.861
I 0.554 0.772 0.138
I 0.428 0.264 0.866
I 0.168 0.775 0.144
I 0.390 0.769 0.385
I 0.413 0.929 0.931
I 0.547 0.007 0.691
I 0.752 0.527 0.124
I 0.258 0.530 0.891
I 0.456 0.293 0.381
I 0.160 0.085 0.039
Ra has 8 or 9 I at 3.49–4.12 Å (uncounted ones from 4.21); Ho has 6 I at 3.00–3.19 Å; In has 4 I at 2.66–2.81 Å.
Volume 50.66 Å³/atom. Energy +3.0 meV/atom.
By those neighbours, the Ra polyhedra share corners and faces with one another and form sheets; no two Ho share an anion; no two In share an anion. All the bonds between cations and anions together form a three-dimensional network.

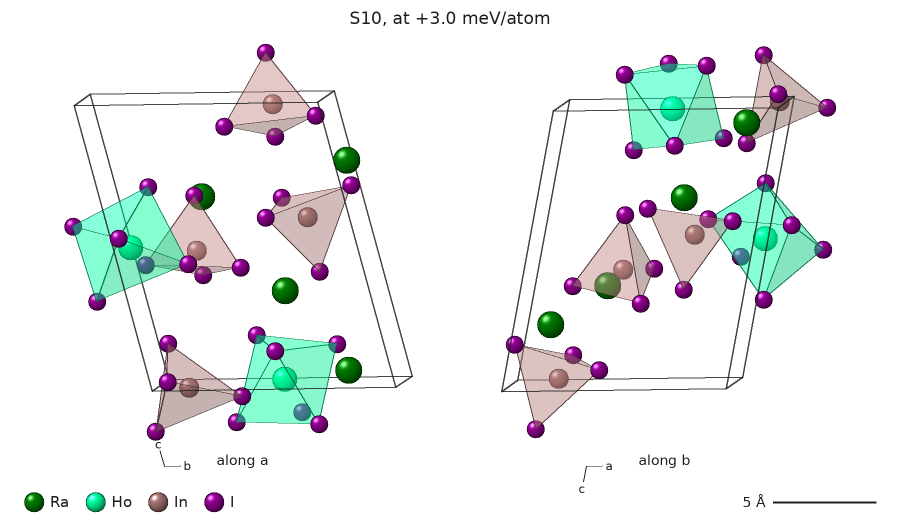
S10, at +3.0 meV/atom, seen along a (left) and along b (right), with its conventional cell outlined. Polyhedra are drawn round Ho and In, and the bonds of Ra are left out.

S11, with 36 atoms in the cell that was calculated:
P1; a 11.371, b 11.436, c 16.287, α 72.1, β 71.7, γ 63.4
Ra 0.233 0.778 0.936
Ra 0.674 0.317 0.980
Ra 0.306 0.701 0.489
Ra 0.747 0.266 0.427
Ho 0.469 0.482 0.761
Ho 0.453 0.522 0.257
In 0.163 0.233 0.861
In 0.820 0.881 0.169
In 0.186 0.237 0.336
In 0.858 0.868 0.655
I 0.983 0.654 0.571
I 0.663 0.203 0.804
I 0.271 0.767 0.710
I 0.321 0.435 0.953
I 0.616 0.507 0.568
I 0.365 0.023 0.935
I 0.586 0.027 0.106
I 0.994 0.392 0.451
I 0.804 0.846 0.342
I 0.617 0.609 0.808
I 0.281 0.383 0.716
I 0.045 0.187 0.252
I 0.992 0.016 0.075
I 0.955 0.665 0.087
I 0.685 0.262 0.221
I 0.214 0.773 0.291
I 0.386 0.376 0.450
I 0.508 0.640 0.059
I 0.388 0.014 0.399
I 0.615 0.023 0.605
I 0.961 0.400 0.967
I 0.865 0.801 0.828
I 0.632 0.608 0.308
I 0.291 0.409 0.202
I 0.042 0.127 0.800
I 0.006 0.023 0.556
Ra has 8 I at 3.45–4.05 Å; Ho has 6 I at 2.98–3.18 Å; In has 4 I at 2.69–2.81 Å.
Volume 49.00 Å³/atom. Energy +3.3 meV/atom.
By those neighbours, the Ra polyhedra share corners and faces with one another and form sheets; no two Ho share an anion; no two In share an anion. All the bonds between cations and anions together form a three-dimensional network.

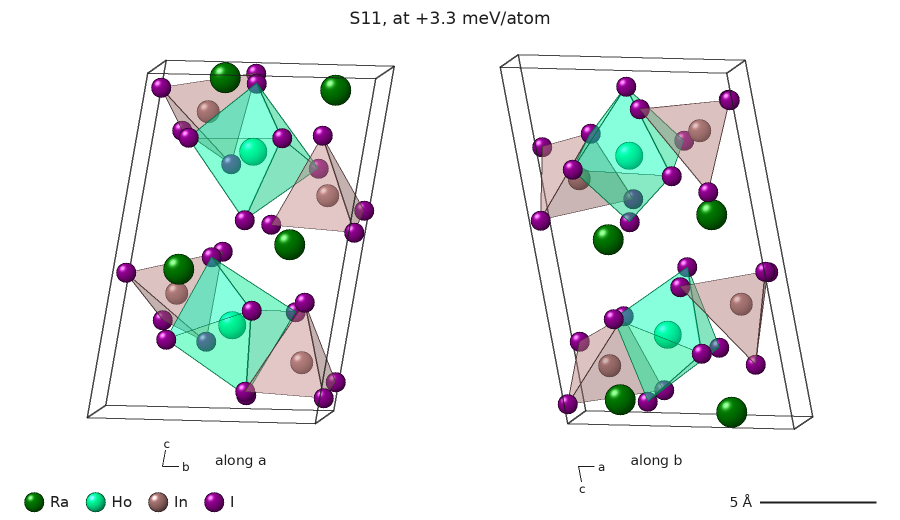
S11, at +3.3 meV/atom, seen along a (left) and along b (right), with its conventional cell outlined. Polyhedra are drawn round Ho and In, and the bonds of Ra are left out.

S12, with 36 atoms in the cell that was calculated:
P1; a 11.621, b 11.768, c 16.212, α 111.0, β 90.7, γ 118.6
Ra 0.318 0.278 0.989
Ra 0.730 0.666 0.938
Ra 0.257 0.709 0.443
Ra 0.702 0.173 0.459
Ho 0.505 0.207 0.758
Ho 0.527 0.734 0.255
In 0.775 0.011 0.842
In 0.145 0.483 0.648
In 0.800 0.559 0.355
In 0.165 0.987 0.148
I 0.341 0.522 0.549
I 0.776 0.421 0.741
I 0.236 0.001 0.783
I 0.642 0.332 0.957
I 0.405 0.097 0.552
I 0.996 0.827 0.470
I 0.026 0.695 0.056
I 0.590 0.402 0.418
I 0.165 0.098 0.324
I 0.408 0.413 0.794
I 0.578 0.972 0.713
I 0.926 0.412 0.280
I 0.017 0.048 0.049
I 0.411 0.108 0.106
I 0.767 0.999 0.258
I 0.294 0.456 0.247
I 0.615 0.831 0.459
I 0.441 0.642 0.052
I 0.005 0.269 0.887
I 0.975 0.194 0.589
I 0.649 0.964 0.977
I 0.223 0.644 0.826
I 0.363 0.877 0.290
I 0.698 0.587 0.209
I 0.802 0.781 0.754
I 0.996 0.562 0.568
Ra has 7 or 8 I at 3.44–4.03 Å; Ho has 6 I at 3.02–3.15 Å; In has 4 I at 2.67–2.83 Å.
Volume 49.17 Å³/atom. Energy +3.3 meV/atom.
By those neighbours, the Ra polyhedra share corners and faces with one another and form chains; no two Ho share an anion; no two In share an anion. All the bonds between cations and anions together form a three-dimensional network.

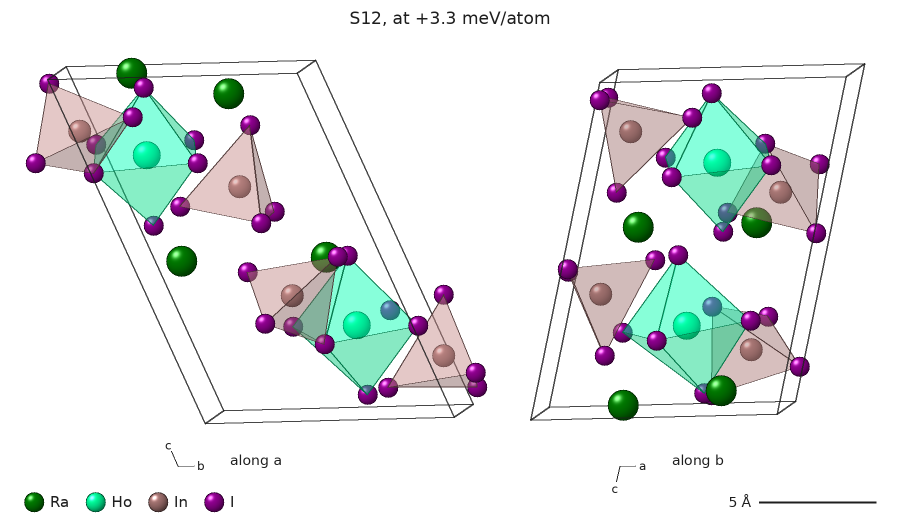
S12, at +3.3 meV/atom, seen along a (left) and along b (right), with its conventional cell outlined. Polyhedra are drawn round Ho and In, and the bonds of Ra are left out.

S13, with 18 atoms in the cell that was calculated:
P1; a 8.010, b 11.457, c 11.733, α 62.7, β 70.6, γ 70.7
Ra 0.954 0.712 0.275
Ra 0.925 0.274 0.702
Ho 0.480 0.533 0.497
In 0.120 0.825 0.761
In 0.008 0.163 0.131
I 0.767 0.024 0.339
I 0.419 0.312 0.767
I 0.525 0.759 0.224
I 0.690 0.628 0.602
I 0.275 0.419 0.407
I 0.207 0.610 0.982
I 0.815 0.390 0.967
I 0.330 0.012 0.624
I 0.290 0.180 0.191
I 0.824 0.365 0.395
I 0.131 0.729 0.575
I 0.770 0.964 0.803
I 0.131 0.996 0.990
Ra has 7 or 8 I at 3.51–3.94 Å; Ho has 6 I at 3.02–3.12 Å; In has 4 I at 2.67–2.83 Å.
Volume 48.97 Å³/atom. Energy +3.7 meV/atom.
By those neighbours, the Ra polyhedra share corners and faces with one another and form chains; no two Ho share an anion; no two In share an anion. All the bonds between cations and anions together form a three-dimensional network.

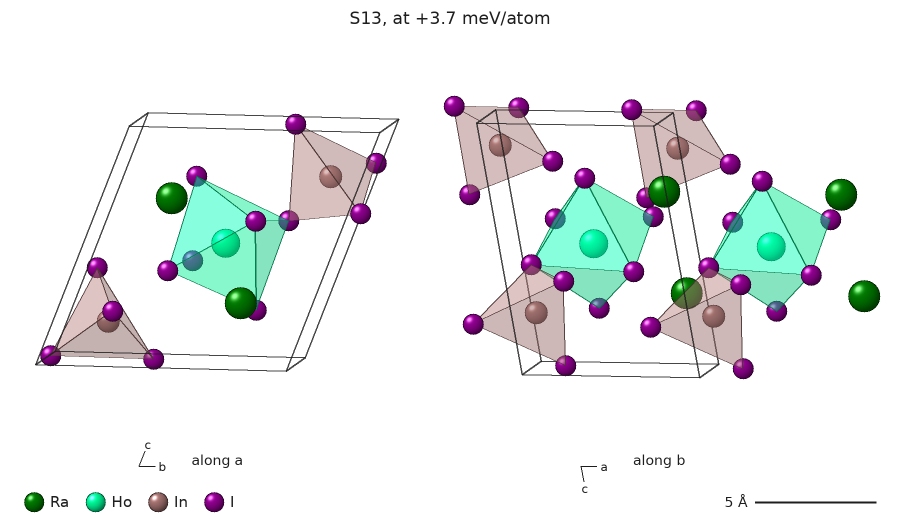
S13, at +3.7 meV/atom, seen along a (left) and along b (right), with its conventional cell outlined. Polyhedra are drawn round Ho and In, and the bonds of Ra are left out.

S14, with 36 atoms in the cell that was calculated:
P1; a 11.602, b 11.654, c 16.314, α 90.5, β 110.7, γ 118.2
Ra 0.808 0.763 0.060
Ra 0.340 0.309 0.028
Ra 0.218 0.701 0.511
Ra 0.833 0.278 0.574
Ho 0.774 0.479 0.239
Ho 0.288 0.519 0.743
In 0.959 0.220 0.134
In 0.015 0.871 0.840
In 0.481 0.240 0.661
In 0.515 0.859 0.353
I 0.428 0.629 0.418
I 0.516 0.218 0.215
I 0.045 0.742 0.266
I 0.700 0.410 0.039
I 0.841 0.538 0.439
I 0.684 0.015 0.045
I 0.307 0.033 0.896
I 0.547 0.374 0.533
I 0.852 0.812 0.664
I 0.608 0.624 0.201
I 0.968 0.350 0.285
I 0.707 0.205 0.753
I 0.933 0.011 0.925
I 0.976 0.672 0.936
I 0.085 0.249 0.768
I 0.493 0.782 0.716
I 0.167 0.380 0.547
I 0.414 0.621 0.947
I 0.219 0.013 0.604
I 0.809 0.012 0.429
I 0.084 0.405 0.044
I 0.378 0.820 0.176
I 0.072 0.608 0.702
I 0.515 0.430 0.791
I 0.126 0.109 0.204
I 0.451 0.008 0.448
Ra has 8 I at 3.44–4.04 Å; Ho has 6 I at 2.98–3.16 Å; In has 4 I at 2.68–2.83 Å.
Volume 49.36 Å³/atom. Energy +3.9 meV/atom.
By those neighbours, the Ra polyhedra share corners and faces with one another and form sheets; no two Ho share an anion; no two In share an anion. All the bonds between cations and anions together form a three-dimensional network.

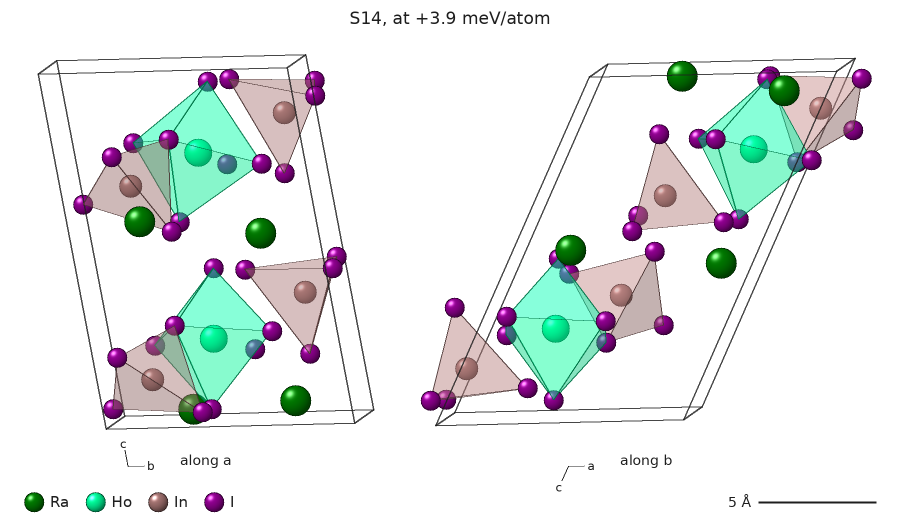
S14, at +3.9 meV/atom, seen along a (left) and along b (right), with its conventional cell outlined. Polyhedra are drawn round Ho and In, and the bonds of Ra are left out.

S15, with 54 atoms in the cell that was calculated:
P1; a 11.404, b 14.194, c 17.051, α 81.8, β 89.3, γ 79.1
Ra 0.080 0.206 0.948
Ra 0.211 0.527 0.758
Ra 0.398 0.872 0.656
Ra 0.528 0.166 0.457
Ra 0.737 0.517 0.235
Ra 0.940 0.834 0.177
Ho 0.968 0.519 0.965
Ho 0.273 0.178 0.653
Ho 0.636 0.804 0.323
In 0.587 0.603 0.822
In 0.416 0.355 0.216
In 0.894 0.267 0.471
In 0.792 0.013 0.931
In 0.285 0.962 0.146
In 0.153 0.716 0.526
I 0.723 0.066 0.075
I 0.004 0.691 0.851
I 0.893 0.345 0.072
I 0.938 0.426 0.816
I 0.002 0.590 0.127
I 0.363 0.036 0.003
I 0.657 0.902 0.872
I 0.546 0.429 0.794
I 0.463 0.514 0.119
I 0.230 0.432 0.965
I 0.694 0.609 0.968
I 0.360 0.711 0.842
I 0.649 0.255 0.255
I 0.087 0.838 0.637
I 0.368 0.353 0.583
I 0.191 0.020 0.768
I 0.255 0.079 0.504
I 0.303 0.258 0.808
I 0.689 0.702 0.699
I 0.035 0.567 0.569
I 0.847 0.083 0.502
I 0.826 0.175 0.831
I 0.539 0.076 0.663
I 0.007 0.289 0.610
I 0.678 0.392 0.463
I 0.026 0.920 0.969
I 0.332 0.391 0.362
I 0.777 0.967 0.311
I 0.500 0.642 0.342
I 0.652 0.778 0.146
I 0.590 0.874 0.490
I 0.999 0.312 0.330
I 0.274 0.247 0.161
I 0.267 0.773 0.146
I 0.149 0.812 0.378
I 0.872 0.655 0.350
I 0.419 0.977 0.278
I 0.059 0.063 0.172
I 0.386 0.640 0.583
Ra has 8 or 9 I at 3.47–4.18 Å; Ho has 6 I at 2.98–3.19 Å; In has 4 I at 2.69–2.80 Å.
Volume 49.66 Å³/atom. Energy +4.3 meV/atom.
By those neighbours, the Ra polyhedra share corners, edges and faces with one another and form sheets; no two Ho share an anion; no two In share an anion. All the bonds between cations and anions together form a three-dimensional network.

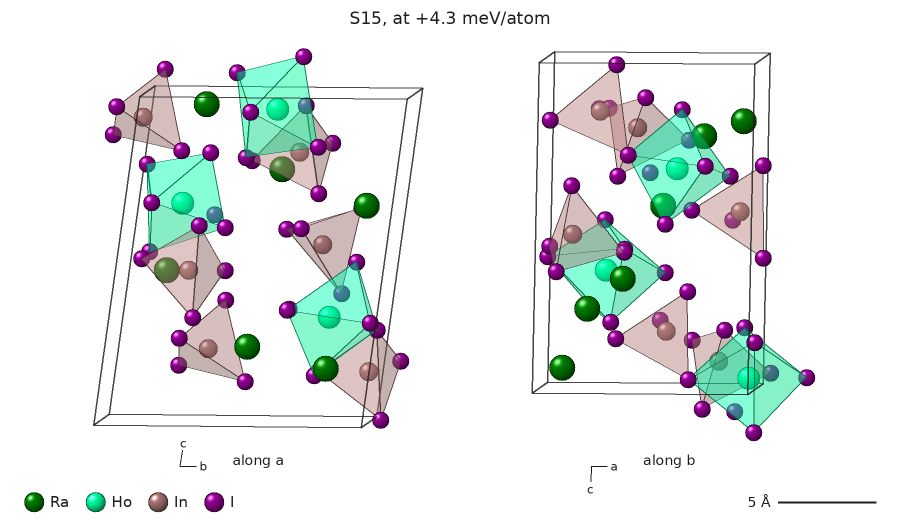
S15, at +4.3 meV/atom, seen along a (left) and along b (right), with its conventional cell outlined. Polyhedra are drawn round Ho and In, and the bonds of Ra are left out.

S16, with 18 atoms in the cell that was calculated:
P1; a 8.143, b 11.546, c 11.720, α 104.2, β 109.6, γ 110.5
Ra 0.154 0.239 0.261
Ra 0.613 0.688 0.721
Ho 0.970 0.500 0.465
In 0.915 0.781 0.197
In 0.136 0.128 0.834
I 0.189 0.365 0.006
I 0.219 0.730 0.740
I 0.707 0.274 0.191
I 0.290 0.603 0.380
I 0.644 0.398 0.549
I 0.299 0.982 0.345
I 0.750 0.987 0.637
I 0.815 0.568 0.977
I 0.418 0.142 0.762
I 0.145 0.334 0.574
I 0.808 0.691 0.375
I 0.689 0.905 0.120
I 0.113 0.971 0.982
Ra has 7 or 8 I at 3.48–3.93 Å; Ho has 6 I at 3.01–3.16 Å; In has 4 I at 2.67–2.81 Å.
Volume 49.24 Å³/atom. Energy +4.4 meV/atom.
By those neighbours, the Ra polyhedra share corners and faces with one another and form chains; no two Ho share an anion; no two In share an anion. All the bonds between cations and anions together form a three-dimensional network.

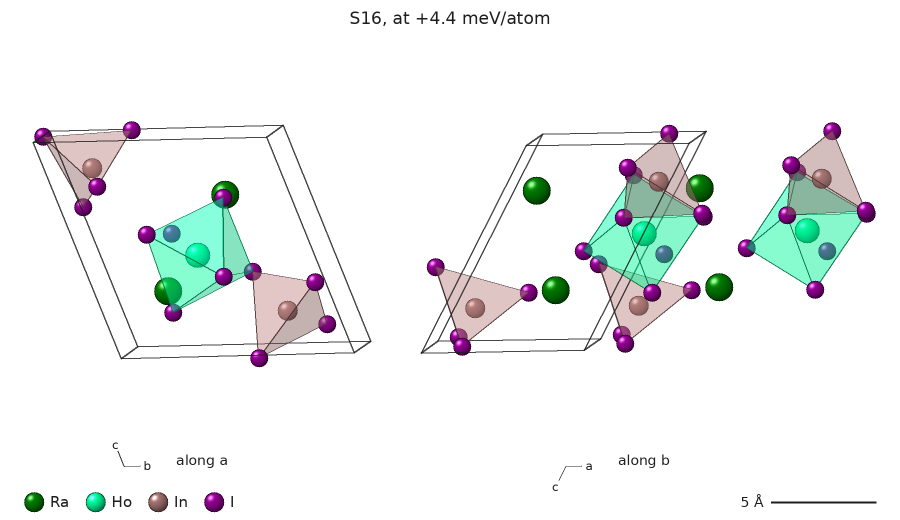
S16, at +4.4 meV/atom, seen along a (left) and along b (right), with its conventional cell outlined. Polyhedra are drawn round Ho and In, and the bonds of Ra are left out.

S17, with 36 atoms in the cell that was calculated:
P1; a 11.616, b 11.743, c 15.795, α 91.0, β 109.8, γ 117.7
Ra 0.747 0.727 0.030
Ra 0.320 0.313 0.030
Ra 0.245 0.726 0.528
Ra 0.820 0.313 0.530
Ho 0.785 0.513 0.251
Ho 0.286 0.515 0.751
In 0.989 0.247 0.155
In 0.020 0.875 0.850
In 0.489 0.248 0.656
In 0.520 0.875 0.349
I 0.460 0.660 0.430
I 0.583 0.249 0.271
I 0.011 0.778 0.241
I 0.676 0.396 0.047
I 0.879 0.622 0.454
I 0.732 0.027 0.113
I 0.310 0.032 0.918
I 0.538 0.389 0.523
I 0.865 0.827 0.670
I 0.576 0.609 0.205
I 0.010 0.422 0.295
I 0.722 0.222 0.733
I 0.944 0.014 0.947
I 0.962 0.661 0.931
I 0.084 0.250 0.772
I 0.509 0.780 0.738
I 0.176 0.396 0.547
I 0.382 0.623 0.954
I 0.233 0.028 0.614
I 0.810 0.032 0.418
I 0.039 0.390 0.024
I 0.366 0.827 0.170
I 0.075 0.609 0.704
I 0.512 0.425 0.795
I 0.222 0.220 0.232
I 0.445 0.014 0.447
Ra has 7 or 8 I at 3.47–3.89 Å; Ho has 6 I at 3.01–3.13 Å; In has 4 I at 2.67–2.86 Å.
Volume 48.75 Å³/atom. Energy +4.5 meV/atom.
By those neighbours, the Ra polyhedra share corners and faces with one another and form chains; no two Ho share an anion; no two In share an anion. All the bonds between cations and anions together form a three-dimensional network.

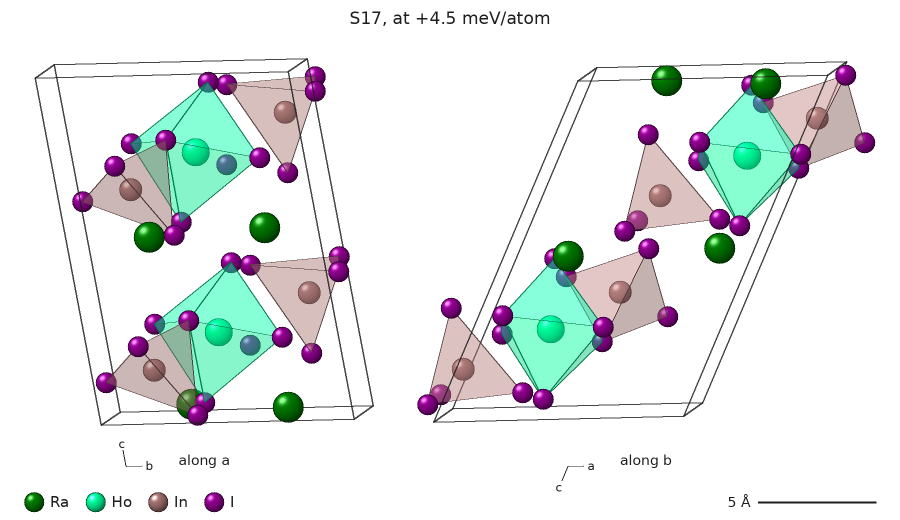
S17, at +4.5 meV/atom, seen along a (left) and along b (right), with its conventional cell outlined. Polyhedra are drawn round Ho and In, and the bonds of Ra are left out.

S18, with 36 atoms in the cell that was calculated:
P1; a 11.513, b 12.011, c 14.442, α 99.4, β 104.1, γ 104.8
Ra 0.335 0.323 0.640
Ra 0.050 0.021 0.786
Ra 0.812 0.787 0.029
Ra 0.649 0.655 0.317
Ho 0.013 0.020 0.475
Ho 0.467 0.497 0.004
In 0.625 0.198 0.396
In 0.931 0.207 0.057
In 0.167 0.724 0.935
In 0.487 0.718 0.591
I 0.259 0.609 0.614
I 0.867 0.824 0.556
I 0.171 0.201 0.397
I 0.009 0.225 0.633
I 0.957 0.820 0.292
I 0.602 0.205 0.582
I 0.899 0.243 0.871
I 0.787 0.407 0.389
I 0.035 0.398 0.207
I 0.246 0.999 0.618
I 0.755 0.030 0.357
I 0.930 0.704 0.813
I 0.572 0.528 0.538
I 0.711 0.056 0.061
I 0.383 0.432 0.173
I 0.575 0.558 0.835
I 0.526 0.760 0.104
I 0.365 0.240 0.882
I 0.133 0.736 0.115
I 0.453 0.806 0.426
I 0.322 0.916 0.902
I 0.650 0.889 0.755
I 0.735 0.510 0.104
I 0.210 0.510 0.872
I 0.416 0.097 0.245
I 0.079 0.052 0.051
Ra has 8 I at 3.42–3.95 Å; Ho has 6 I at 3.00–3.16 Å; In has 4 I at 2.66–2.87 Å.
Volume 50.50 Å³/atom. Energy +4.8 meV/atom.
By those neighbours, the Ra polyhedra share corners, edges and faces with one another and form sheets; no two Ho share an anion; no two In share an anion. All the bonds between cations and anions together form a three-dimensional network.

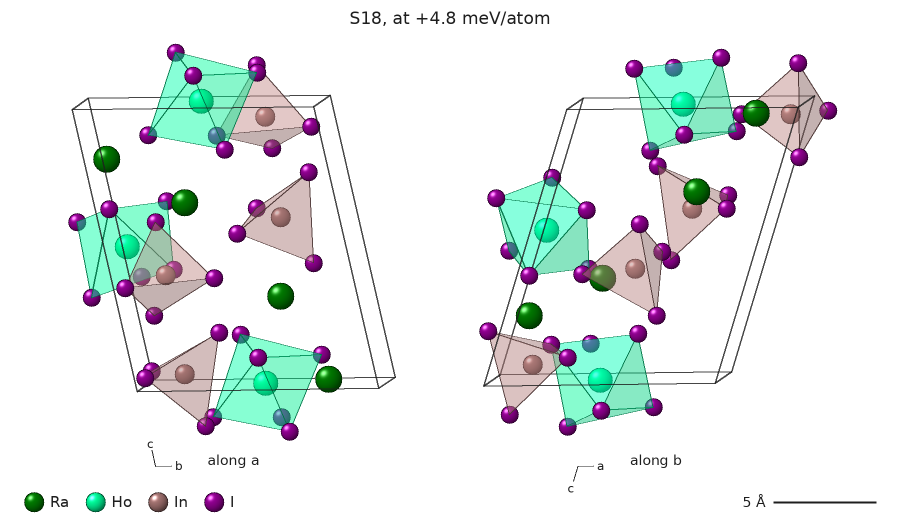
S18, at +4.8 meV/atom, seen along a (left) and along b (right), with its conventional cell outlined. Polyhedra are drawn round Ho and In, and the bonds of Ra are left out.

S19, with 36 atoms in the cell that was calculated:
P1; a 11.719, b 12.033, c 14.412, α 99.7, β 99.4, γ 106.5
Ra 0.343 0.351 0.619
Ra 0.101 0.057 0.805
Ra 0.854 0.800 0.060
Ra 0.638 0.606 0.321
Ho 0.993 0.062 0.495
Ho 0.503 0.521 0.007
In 0.690 0.294 0.485
In 0.934 0.155 0.036
In 0.209 0.759 0.949
In 0.434 0.741 0.553
I 0.226 0.607 0.596
I 0.872 0.875 0.596
I 0.124 0.247 0.398
I 0.034 0.266 0.671
I 0.931 0.843 0.319
I 0.671 0.322 0.672
I 0.797 0.973 0.875
I 0.860 0.481 0.447
I 0.022 0.340 0.959
I 0.234 0.035 0.591
I 0.728 0.077 0.423
I 0.990 0.729 0.826
I 0.583 0.598 0.571
I 0.805 0.120 0.172
I 0.371 0.424 0.152
I 0.632 0.606 0.854
I 0.567 0.773 0.131
I 0.402 0.274 0.858
I 0.155 0.737 0.124
I 0.401 0.740 0.361
I 0.369 0.961 0.928
I 0.542 0.961 0.662
I 0.748 0.505 0.115
I 0.279 0.563 0.878
I 0.469 0.275 0.374
I 0.127 0.065 0.079
Ra has 8 or 9 I at 3.51–4.17 Å; Ho has 6 I at 2.99–3.17 Å; In has 4 I at 2.66–2.80 Å.
Volume 51.99 Å³/atom. Energy +5.3 meV/atom.
By those neighbours, the Ra polyhedra share edges and faces with one another and form chains; no two Ho share an anion; no two In share an anion. All the bonds between cations and anions together form a three-dimensional network.

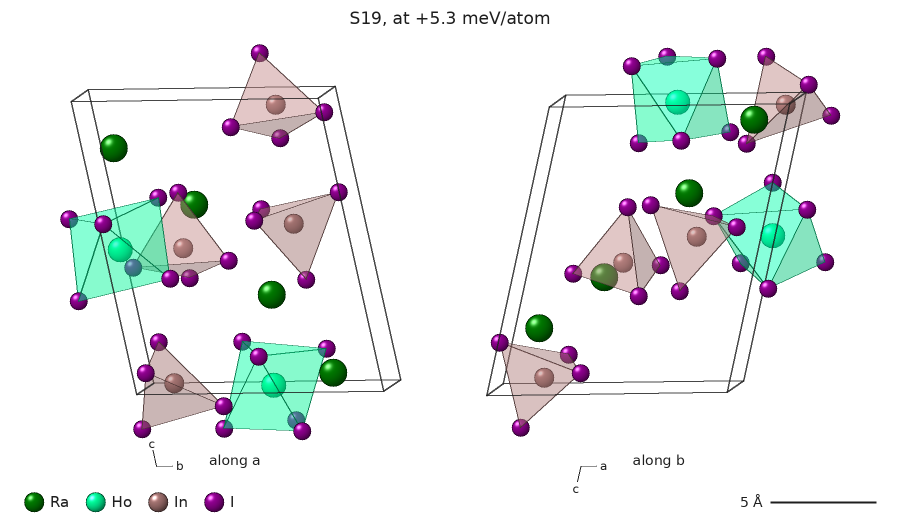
S19, at +5.3 meV/atom, seen along a (left) and along b (right), with its conventional cell outlined. Polyhedra are drawn round Ho and In, and the bonds of Ra are left out.

S20, with 18 atoms in the cell that was calculated:
P1; a 7.911, b 10.894, c 11.678, α 65.8, β 70.8, γ 74.7
Ra 0.000 0.339 0.728
Ra 0.173 0.750 0.259
Ho 0.508 0.505 0.537
In 0.329 0.785 0.828
In 0.665 0.131 0.172
I 0.728 0.397 0.034
I 0.629 0.738 0.290
I 0.423 0.282 0.799
I 0.131 0.674 0.594
I 0.878 0.358 0.460
I 0.197 0.011 0.646
I 0.811 0.015 0.382
I 0.115 0.604 0.020
I 0.311 0.113 0.218
I 0.372 0.401 0.387
I 0.618 0.654 0.676
I 0.511 0.848 0.956
I 0.916 0.015 0.996
Ra has 8 or 9 I at 3.49–4.23 Å; Ho has 6 I at 2.99–3.15 Å; In has 4 I at 2.72–2.84 Å.
Volume 47.60 Å³/atom. Energy +5.8 meV/atom.
By those neighbours, the Ra polyhedra share corners and edges with one another and form sheets; no two Ho share an anion; no two In share an anion. All the bonds between cations and anions together form a three-dimensional network.

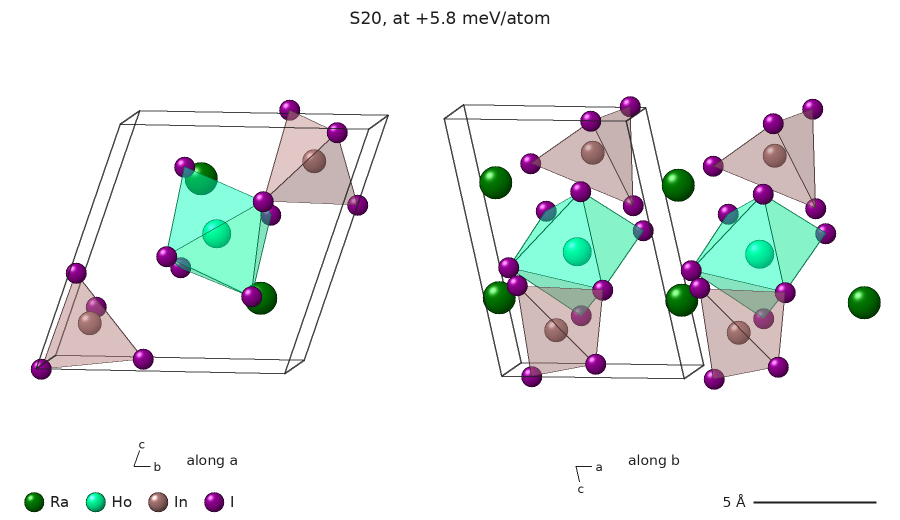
S20, at +5.8 meV/atom, seen along a (left) and along b (right), with its conventional cell outlined. Polyhedra are drawn round Ho and In, and the bonds of Ra are left out.

S21, with 36 atoms in the cell that was calculated:
P1; a 8.301, b 14.437, c 16.039, α 114.4, β 93.3, γ 94.8
Ra 0.194 0.570 0.127
Ra 0.741 0.340 0.832
Ra 0.220 0.091 0.607
Ra 0.715 0.816 0.352
Ho 0.251 0.467 0.767
Ho 0.680 0.441 0.192
In 0.553 0.676 0.695
In 0.214 0.946 0.266
In 0.718 0.961 0.691
In 0.381 0.231 0.263
I 0.441 0.812 0.155
I 0.029 0.578 0.914
I 0.216 0.614 0.671
I 0.718 0.294 0.288
I 0.905 0.332 0.045
I 0.468 0.586 0.324
I 0.961 0.594 0.314
I 0.568 0.608 0.850
I 0.724 0.548 0.569
I 0.295 0.351 0.885
I 0.948 0.795 0.159
I 0.366 0.297 0.108
I 0.637 0.556 0.073
I 0.466 0.320 0.636
I 0.984 0.062 0.389
I 0.191 0.050 0.139
I 0.742 0.857 0.819
I 0.950 0.844 0.569
I 0.495 0.097 0.804
I 0.986 0.111 0.798
I 0.478 0.105 0.368
I 0.209 0.359 0.389
I 0.266 0.850 0.392
I 0.972 0.314 0.644
I 0.454 0.802 0.590
I 0.669 0.056 0.566
Ra has 8 or 9 I at 3.57–4.20 Å; Ho has 6 I at 3.02–3.13 Å; In has 5 or 6 I at 2.68–3.07 Å.
Volume 48.19 Å³/atom. Energy +6.2 meV/atom.

S22, with 36 atoms in the cell that was calculated:
P1; a 11.678, b 12.015, c 14.555, α 101.6, β 99.1, γ 106.5
Ra 0.330 0.370 0.650
Ra 0.091 0.050 0.805
Ra 0.858 0.803 0.065
Ra 0.639 0.614 0.321
Ho 0.998 0.058 0.500
Ho 0.503 0.526 0.008
In 0.686 0.291 0.460
In 0.940 0.159 0.044
In 0.206 0.762 0.947
In 0.431 0.746 0.555
I 0.224 0.629 0.609
I 0.865 0.865 0.591
I 0.148 0.246 0.418
I 0.017 0.258 0.679
I 0.942 0.840 0.320
I 0.632 0.307 0.638
I 0.793 0.970 0.887
I 0.868 0.491 0.456
I 0.017 0.342 0.965
I 0.235 0.035 0.603
I 0.734 0.071 0.421
I 0.983 0.722 0.827
I 0.557 0.581 0.555
I 0.826 0.130 0.187
I 0.363 0.445 0.150
I 0.627 0.602 0.852
I 0.574 0.783 0.134
I 0.397 0.271 0.869
I 0.163 0.748 0.124
I 0.398 0.754 0.366
I 0.366 0.953 0.915
I 0.553 0.965 0.671
I 0.744 0.506 0.113
I 0.272 0.557 0.881
I 0.500 0.273 0.313
I 0.136 0.071 0.077
Ra has 8 or 9 I at 3.47–4.19 Å; Ho has 6 I at 2.98–3.17 Å; In has 4 I at 2.67–2.82 Å.
Volume 51.85 Å³/atom. Energy +6.4 meV/atom.

S23, with 36 atoms in the cell that was calculated:
P1; a 11.128, b 12.298, c 13.476, α 89.9, β 80.2, γ 90.0
Ra 0.509 0.549 0.994
Ra 0.508 0.028 0.001
Ra 0.040 0.050 0.962
Ra 0.042 0.529 0.955
Ho 0.322 0.275 0.752
Ho 0.225 0.773 0.202
In 0.551 0.184 0.492
In 0.725 0.269 0.165
In 0.999 0.683 0.463
In 0.826 0.770 0.789
I 0.328 0.292 0.519
I 0.221 0.793 0.434
I 0.322 0.274 0.977
I 0.560 0.795 0.828
I 0.472 0.237 0.220
I 0.302 0.027 0.774
I 0.765 0.036 0.157
I 0.708 0.268 0.951
I 0.537 0.974 0.448
I 0.600 0.229 0.689
I 0.501 0.792 0.164
I 0.835 0.007 0.793
I 0.208 0.021 0.174
I 0.014 0.473 0.509
I 0.751 0.290 0.387
I 0.843 0.770 0.002
I 0.048 0.295 0.790
I 0.947 0.728 0.267
I 0.783 0.536 0.800
I 0.244 0.526 0.183
I 0.229 0.772 0.977
I 0.798 0.789 0.567
I 0.078 0.734 0.733
I 0.991 0.292 0.127
I 0.346 0.521 0.779
I 0.720 0.507 0.158
Ra has 9 I at 3.53–4.22 Å; Ho has 6 I at 3.02–3.14 Å; In has 4 or 6 I at 2.66–3.08 Å.
Volume 50.49 Å³/atom. Energy +6.6 meV/atom.

S24, with 36 atoms in the cell that was calculated:
P1; a 11.006, b 12.309, c 13.748, α 88.9, β 79.3, γ 89.9
Ra 0.485 0.546 0.991
Ra 0.486 0.028 0.982
Ra 0.948 0.046 0.032
Ra 0.952 0.526 0.045
Ho 0.658 0.276 0.239
Ho 0.778 0.786 0.785
In 0.430 0.195 0.502
In 0.268 0.280 0.830
In 0.001 0.698 0.525
In 0.169 0.774 0.193
I 0.662 0.294 0.466
I 0.778 0.812 0.557
I 0.668 0.279 0.016
I 0.437 0.789 0.149
I 0.524 0.252 0.771
I 0.669 0.029 0.213
I 0.228 0.045 0.839
I 0.285 0.277 0.038
I 0.443 0.986 0.551
I 0.375 0.244 0.313
I 0.497 0.799 0.822
I 0.170 0.011 0.186
I 0.793 0.032 0.816
I 0.972 0.489 0.489
I 0.234 0.302 0.613
I 0.151 0.774 0.985
I 0.938 0.289 0.203
I 0.060 0.749 0.712
I 0.202 0.539 0.191
I 0.758 0.538 0.808
I 0.770 0.779 0.007
I 0.206 0.792 0.409
I 0.912 0.750 0.253
I 0.999 0.299 0.872
I 0.645 0.524 0.207
I 0.271 0.517 0.832
Ra has 8 or 9 I at 3.52–4.24 Å (uncounted ones from 4.29); Ho has 6 I at 3.03–3.15 Å; In has 4 or 6 I at 2.66–3.08 Å.
Volume 50.83 Å³/atom. Energy +7.1 meV/atom.

S25, with 36 atoms in the cell that was calculated:
P1; a 11.123, b 12.217, c 13.550, α 91.0, β 100.1, γ 91.3
Ra 0.512 0.406 0.999
Ra 0.517 0.958 0.013
Ra 0.989 0.908 0.977
Ra 0.979 0.458 0.964
Ho 0.680 0.702 0.770
Ho 0.787 0.215 0.212
In 0.459 0.808 0.517
In 0.291 0.725 0.184
In 0.010 0.315 0.466
In 0.170 0.212 0.791
I 0.469 0.021 0.482
I 0.796 0.188 0.442
I 0.686 0.696 0.994
I 0.438 0.169 0.827
I 0.542 0.778 0.238
I 0.717 0.951 0.800
I 0.235 0.954 0.186
I 0.288 0.736 0.967
I 0.682 0.706 0.539
I 0.404 0.755 0.708
I 0.511 0.181 0.180
I 0.130 0.980 0.769
I 0.820 0.968 0.179
I 0.993 0.527 0.511
I 0.270 0.688 0.403
I 0.168 0.204 0.005
I 0.957 0.677 0.796
I 0.064 0.272 0.271
I 0.241 0.447 0.817
I 0.752 0.459 0.208
I 0.781 0.217 0.987
I 0.211 0.217 0.572
I 0.927 0.278 0.737
I 0.024 0.678 0.150
I 0.650 0.455 0.780
I 0.310 0.486 0.162
Ra has 7 to 9 I at 3.52–4.25 Å (uncounted ones from 4.24); Ho has 6 I at 3.01–3.14 Å; In has 4 or 6 I at 2.66–3.08 Å.
Volume 50.33 Å³/atom. Energy +7.3 meV/atom.

S26, with 36 atoms in the cell that was calculated:
P1; a 8.146, b 15.384, c 16.387, α 63.7, β 83.5, γ 79.0
Ra 0.847 0.551 0.945
Ra 0.276 0.271 0.198
Ra 0.796 0.064 0.423
Ra 0.275 0.771 0.688
Ho 0.740 0.437 0.240
Ho 0.355 0.446 0.806
In 0.678 0.744 0.257
In 0.719 0.942 0.730
In 0.346 0.942 0.312
In 0.683 0.239 0.752
I 0.450 0.851 0.839
I 0.064 0.515 0.138
I 0.730 0.545 0.368
I 0.346 0.308 0.713
I 0.160 0.318 0.976
I 0.539 0.580 0.645
I 0.029 0.573 0.727
I 0.561 0.623 0.102
I 0.899 0.817 0.121
I 0.735 0.320 0.131
I 0.964 0.783 0.867
I 0.696 0.311 0.884
I 0.386 0.560 0.914
I 0.459 0.328 0.354
I 0.029 0.011 0.630
I 0.741 0.039 0.858
I 0.345 0.818 0.213
I 0.143 0.819 0.460
I 0.554 0.068 0.176
I 0.049 0.069 0.222
I 0.541 0.117 0.601
I 0.904 0.307 0.615
I 0.728 0.830 0.623
I 0.978 0.269 0.381
I 0.673 0.809 0.394
I 0.360 0.041 0.427
Ra has 7 or 8 I at 3.49–4.11 Å (uncounted ones from 4.21); Ho has 6 I at 2.98–3.18 Å; In has 4 or 6 I at 2.66–3.11 Å.
Volume 50.19 Å³/atom. Energy +7.4 meV/atom.

The lowest state's formation energy from the elements is -1.252 eV per atom. It lies at -14.4 meV/atom against the lowest mixture of the competing phases that were tried. At 0 K in this potential, Ra2HoIn2I13 is stable against decomposition into HoI3, InI3 and RaI2. In this potential, at 100 and 200 K Ra2HoIn2I13 would not split into HoI3, InI3 and RaI2; at 300 K it would not split into HoI3, RaI2 and In2I6 gas; at 450 K it is within 5 meV/atom of HoI3, RaI2 and In2I6 gas, which is taken as too close to call; at 600, 750 and 900 K it is unstable, and would split into Ho2I5, RaI2, I2 gas and InI3 gas.
